# Raman spectra of a single crystal: TiXeO3, polymorph S7

The nominal charges in TiXeO3 are Ti +4, Xe +2 and O -2.

The modes are from r²SCAN+rVV10, and the response to a field from HSE06, in our DFT code. The log of the vibrations tells of the spins. The mode at 3 cm⁻¹ (A) can't be told from zero, as the noise in the force constants is worth up to 5 cm⁻¹ there. Such modes are left out below.

A single crystal shows a mode's Raman tensor entry by entry. With the laser polarised along i and the analyser along j, a line's area goes as the square of the entry ij, summed over a degenerate mode's partners, times (ν₀ − ν)⁴ (n + 1)/ν, as in a powder. The tensors are those calculated for the Raman spectrum, in the Cartesian axes of the relaxed cell, and are printed in its log.

The largest area is that of the mode at 718 cm⁻¹ (A) in the geometry yy, where the squared entry is 52.9330 Å⁴/amu. With that as 100, at 532 nm and 300 K, the areas are:

| cm⁻¹ | Symmetry | xx | yy | zz | yz | xz | xy |
| --- | --- | --- | --- | --- | --- | --- | --- |
| 9.8 | A | 0.0 | 0.0 | 0.3 | 3.5 | 0.2 | 3.7 |
| 13.3 | A | 3.8 | 9.4 | 5.6 | 6.0 | 0.5 | 8.9 |
| 15.1 | A | 0.0 | 1.5 | 0.0 | 0.3 | 2.7 | 21.8 |
| 16.3 | A | 0.1 | 0.3 | 0.1 | 0.5 | 0.3 | 5.7 |
| 17.2 | A | 0.3 | 0.4 | 0.9 | 3.5 | 1.6 | 46.4 |
| 19.7 | A | 0.0 | 0.0 | 0.3 | 0.4 | 0.1 | 9.8 |
| 20.2 | A | 1.3 | 5.7 | 1.0 | 0.4 | 0.0 | 4.0 |
| 21.6 | A | 0.2 | 0.0 | 0.8 | 0.8 | 0.1 | 8.5 |
| 22.4 | A | 0.8 | 3.7 | 0.1 | 0.0 | 0.2 | 0.7 |
| 22.7 | A | 0.2 | 0.2 | 0.2 | 0.5 | 0.7 | 0.2 |
| 23.4 | A | 0.0 | 0.2 | 0.0 | 0.0 | 0.3 | 1.7 |
| 24.7 | A | 0.4 | 0.1 | 0.4 | 0.0 | 0.2 | 0.1 |
| 25.4 | A | 0.0 | 0.1 | 0.0 | 0.1 | 0.0 | 0.8 |
| 25.8 | A | 0.0 | 0.8 | 0.5 | 0.5 | 0.1 | 0.0 |
| 26.9 | A | 0.5 | 0.0 | 0.2 | 0.2 | 0.0 | 0.4 |
| 28.3 | A | 0.0 | 2.5 | 0.1 | 0.0 | 0.1 | 0.4 |
| 28.8 | A | 0.0 | 0.4 | 0.0 | 0.3 | 0.2 | 0.0 |
| 29.7 | A | 0.1 | 0.4 | 0.0 | 3.6 | 0.0 | 0.2 |
| 30.3 | A | 0.0 | 0.1 | 0.1 | 0.7 | 0.0 | 0.1 |
| 31.0 | A | 0.2 | 0.4 | 0.1 | 0.1 | 0.0 | 0.3 |
| 31.4 | A | 0.1 | 0.0 | 0.0 | 0.8 | 0.0 | 0.5 |
| 31.5 | A | 0.0 | 0.6 | 0.0 | 0.4 | 0.0 | 0.7 |
| 32.5 | A | 0.0 | 0.0 | 0.1 | 0.0 | 0.0 | 0.0 |
| 33.1 | A | 0.1 | 0.5 | 0.0 | 0.1 | 0.2 | 0.3 |
| 33.9 | A | 0.0 | 1.1 | 0.8 | 2.6 | 0.0 | 0.0 |
| 34.3 | A | 0.0 | 0.0 | 0.2 | 0.0 | 0.1 | 0.5 |
| 35.1 | A | 0.2 | 0.2 | 0.7 | 0.2 | 0.0 | 0.0 |
| 36.1 | A | 0.2 | 0.3 | 0.1 | 0.2 | 0.1 | 0.5 |
| 36.4 | A | 0.1 | 0.0 | 0.0 | 0.5 | 0.0 | 0.3 |
| 37.1 | A | 0.3 | 0.1 | 0.5 | 2.5 | 0.4 | 0.8 |
| 37.2 | A | 0.0 | 0.2 | 0.4 | 0.8 | 0.0 | 1.5 |
| 38.1 | A | 0.0 | 0.0 | 0.0 | 0.1 | 0.0 | 0.0 |
| 39.7 | A | 0.2 | 1.2 | 0.0 | 0.0 | 0.2 | 0.1 |
| 39.9 | A | 0.0 | 4.8 | 5.1 | 0.4 | 0.0 | 0.0 |
| 41.4 | A | 0.2 | 2.0 | 0.0 | 0.2 | 0.0 | 2.2 |
| 42.8 | A | 0.0 | 0.8 | 0.4 | 1.4 | 0.1 | 0.9 |
| 44.0 | A | 0.2 | 0.5 | 0.1 | 3.6 | 1.8 | 1.1 |
| 45.1 | A | 0.0 | 0.1 | 0.5 | 1.4 | 0.1 | 0.3 |
| 45.7 | A | 0.0 | 0.1 | 0.1 | 0.2 | 6.2 | 12.0 |
| 46.1 | A | 0.1 | 0.1 | 0.7 | 0.6 | 0.1 | 0.9 |
| 46.7 | A | 0.1 | 0.5 | 3.0 | 0.5 | 1.4 | 0.3 |
| 48.6 | A | 0.0 | 2.7 | 12.1 | 0.3 | 0.3 | 4.4 |
| 49.4 | A | 0.3 | 0.1 | 1.8 | 8.9 | 0.9 | 1.5 |
| 52.2 | A | 0.5 | 0.1 | 1.4 | 0.0 | 0.0 | 5.6 |
| 53.8 | A | 1.2 | 0.1 | 7.6 | 0.0 | 0.4 | 28.6 |
| 54.9 | A | 1.6 | 1.1 | 0.1 | 1.0 | 0.2 | 0.8 |
| 56.0 | A | 0.0 | 2.7 | 4.3 | 1.1 | 1.9 | 11.4 |
| 56.6 | A | 0.0 | 0.7 | 4.8 | 0.0 | 1.9 | 0.2 |
| 58.9 | A | 2.4 | 5.9 | 0.1 | 0.2 | 0.1 | 0.0 |
| 62.8 | A | 1.4 | 1.0 | 0.6 | 0.1 | 6.8 | 5.8 |
| 65.1 | A | 2.2 | 0.3 | 3.2 | 1.6 | 0.4 | 0.0 |
| 68.4 | A | 2.9 | 0.1 | 0.5 | 0.2 | 0.0 | 1.5 |
| 70.5 | A | 4.8 | 0.5 | 3.6 | 0.4 | 3.5 | 0.5 |
| 72.0 | A | 3.4 | 0.8 | 0.2 | 1.0 | 0.0 | 1.3 |
| 77.1 | A | 0.1 | 0.8 | 0.8 | 2.8 | 0.1 | 8.3 |
| 78.9 | A | 0.0 | 1.1 | 1.9 | 1.2 | 0.0 | 2.3 |
| 81.9 | A | 2.5 | 0.2 | 5.7 | 9.9 | 0.0 | 0.5 |
| 88.8 | A | 0.1 | 3.0 | 8.2 | 3.6 | 0.1 | 0.0 |
| 90.8 | A | 0.4 | 4.1 | 8.8 | 0.5 | 0.1 | 0.0 |
| 92.6 | A | 0.0 | 0.0 | 0.4 | 0.6 | 0.1 | 3.4 |
| 93.8 | A | 0.7 | 1.1 | 0.6 | 1.9 | 0.5 | 1.9 |
| 94.9 | A | 0.0 | 0.0 | 0.0 | 0.9 | 0.0 | 0.0 |
| 97.6 | A | 0.0 | 0.6 | 1.2 | 0.7 | 0.8 | 4.5 |
| 102.6 | A | 0.0 | 3.9 | 7.5 | 1.5 | 0.4 | 0.0 |
| 110.9 | A | 0.0 | 0.0 | 0.1 | 6.8 | 0.0 | 3.1 |
| 116.1 | A | 0.0 | 0.0 | 0.0 | 0.0 | 0.0 | 0.0 |
| 116.1 | A | 0.0 | 0.0 | 0.0 | 0.0 | 0.0 | 0.0 |
| 127.7 | A | 0.1 | 0.2 | 0.4 | 10.2 | 0.0 | 0.7 |
| 141.3 | A | 0.0 | 0.0 | 0.0 | 0.0 | 0.0 | 0.0 |
| 141.3 | A | 0.0 | 0.0 | 0.0 | 0.0 | 0.0 | 0.0 |
| 144.4 | A | 0.0 | 0.0 | 0.0 | 0.0 | 0.0 | 0.0 |
| 144.7 | A | 0.0 | 0.0 | 0.0 | 0.0 | 0.0 | 0.0 |
| 146.1 | A | 0.0 | 0.0 | 0.0 | 0.0 | 0.0 | 0.0 |
| 146.1 | A | 0.0 | 0.0 | 0.0 | 0.0 | 0.0 | 0.0 |
| 176.1 | A | 0.0 | 0.0 | 0.0 | 0.0 | 0.0 | 0.0 |
| 176.2 | A | 0.0 | 0.0 | 0.0 | 0.0 | 0.0 | 0.0 |
| 179.3 | A | 0.0 | 0.0 | 0.0 | 0.0 | 4.0 | 0.0 |
| 181.0 | A | 0.0 | 0.0 | 0.0 | 0.0 | 0.0 | 0.0 |
| 181.2 | A | 0.0 | 0.0 | 0.0 | 0.0 | 0.0 | 0.0 |
| 181.3 | A | 0.0 | 0.0 | 0.0 | 0.2 | 0.4 | 0.0 |
| 181.3 | A | 0.0 | 0.0 | 0.0 | 0.0 | 0.0 | 0.0 |
| 222.1 | A | 0.0 | 0.0 | 0.0 | 0.0 | 0.0 | 0.0 |
| 222.6 | A | 0.0 | 0.0 | 0.0 | 0.1 | 0.0 | 0.0 |
| 222.7 | A | 0.0 | 0.0 | 0.1 | 0.0 | 0.0 | 0.0 |
| 222.9 | A | 0.0 | 0.0 | 0.0 | 0.0 | 0.0 | 0.0 |
| 224.3 | A | 0.0 | 0.0 | 0.0 | 0.0 | 0.0 | 0.0 |
| 229.0 | A | 0.0 | 0.0 | 0.0 | 0.0 | 0.0 | 0.0 |
| 229.1 | A | 0.0 | 0.0 | 0.0 | 0.0 | 0.0 | 0.0 |
| 234.5 | A | 0.0 | 0.0 | 0.0 | 0.0 | 0.0 | 0.0 |
| 234.6 | A | 0.0 | 0.0 | 0.0 | 0.0 | 0.0 | 0.0 |
| 235.5 | A | 0.0 | 0.0 | 0.0 | 0.0 | 0.0 | 0.0 |
| 235.7 | A | 0.0 | 0.0 | 0.0 | 0.0 | 0.0 | 0.0 |
| 247.3 | A | 0.0 | 0.0 | 0.0 | 0.0 | 0.0 | 0.0 |
| 248.5 | A | 0.0 | 0.0 | 0.0 | 0.0 | 0.0 | 0.0 |
| 248.5 | A | 0.0 | 0.0 | 0.0 | 0.0 | 0.0 | 0.0 |
| 251.7 | A | 0.0 | 0.0 | 0.0 | 0.0 | 0.0 | 0.0 |
| 251.8 | A | 0.0 | 0.0 | 0.0 | 0.0 | 0.0 | 0.0 |
| 251.9 | A | 0.0 | 0.0 | 0.0 | 0.0 | 0.2 | 0.0 |
| 252.2 | A | 0.0 | 0.0 | 0.0 | 0.0 | 0.0 | 0.0 |
| 256.9 | A | 0.0 | 0.0 | 0.0 | 0.0 | 41.9 | 0.0 |
| 280.4 | A | 70.5 | 0.0 | 19.9 | 0.0 | 0.0 | 0.0 |
| 280.6 | A | 0.0 | 0.0 | 0.0 | 0.0 | 0.0 | 0.0 |
| 280.7 | A | 4.9 | 0.0 | 1.3 | 0.0 | 0.0 | 0.0 |
| 286.5 | A | 0.0 | 0.0 | 0.0 | 0.0 | 0.0 | 0.0 |
| 286.6 | A | 0.0 | 0.0 | 0.0 | 0.0 | 0.0 | 0.0 |
| 314.3 | A | 0.0 | 0.0 | 0.0 | 0.0 | 0.0 | 0.0 |
| 314.4 | A | 0.0 | 0.0 | 0.0 | 0.0 | 0.0 | 0.0 |
| 348.7 | A | 0.0 | 0.0 | 0.0 | 0.0 | 0.0 | 0.0 |
| 348.7 | A | 0.0 | 0.0 | 0.0 | 0.0 | 0.0 | 0.0 |
| 349.6 | A | 0.0 | 0.0 | 0.0 | 0.0 | 0.0 | 0.0 |
| 349.6 | A | 0.0 | 0.0 | 0.0 | 0.0 | 0.0 | 0.0 |
| 350.1 | A | 0.0 | 0.0 | 0.0 | 0.0 | 0.0 | 0.0 |
| 350.2 | A | 0.0 | 0.0 | 0.0 | 0.0 | 0.0 | 0.0 |
| 355.5 | A | 0.0 | 0.0 | 0.0 | 0.0 | 0.0 | 0.0 |
| 355.6 | A | 0.0 | 0.0 | 0.0 | 0.0 | 0.0 | 0.0 |
| 387.3 | A | 0.0 | 0.0 | 0.0 | 0.1 | 0.0 | 0.0 |
| 390.5 | A | 0.0 | 0.0 | 0.0 | 0.0 | 0.0 | 0.0 |
| 390.5 | A | 0.0 | 0.0 | 0.0 | 0.0 | 0.0 | 0.0 |
| 414.4 | A | 0.0 | 0.0 | 0.0 | 0.0 | 0.0 | 0.0 |
| 414.5 | A | 0.0 | 0.0 | 0.0 | 0.0 | 0.0 | 0.0 |
| 414.5 | A | 0.0 | 0.0 | 0.0 | 0.0 | 0.0 | 0.0 |
| 414.5 | A | 0.0 | 0.0 | 0.0 | 0.0 | 0.0 | 0.0 |
| 439.3 | A | 0.0 | 0.0 | 0.0 | 0.0 | 0.0 | 0.0 |
| 443.2 | A | 0.3 | 0.0 | 0.0 | 0.0 | 0.0 | 0.0 |
| 443.3 | A | 0.9 | 0.0 | 0.1 | 0.0 | 0.0 | 0.0 |
| 443.3 | A | 1.3 | 0.1 | 0.1 | 0.0 | 0.0 | 0.0 |
| 443.5 | A | 0.0 | 0.0 | 0.0 | 0.0 | 0.0 | 0.0 |
| 447.2 | A | 39.4 | 2.3 | 3.2 | 0.0 | 0.0 | 0.0 |
| 460.8 | A | 0.0 | 0.0 | 0.0 | 0.0 | 0.0 | 0.0 |
| 460.8 | A | 0.0 | 0.0 | 0.0 | 0.0 | 0.0 | 0.0 |
| 478.3 | A | 0.0 | 0.0 | 0.0 | 0.0 | 0.0 | 0.0 |
| 478.3 | A | 0.0 | 0.0 | 0.0 | 0.0 | 0.0 | 0.0 |
| 487.8 | A | 0.0 | 0.0 | 0.0 | 0.0 | 0.0 | 0.0 |
| 487.8 | A | 0.0 | 0.0 | 0.0 | 0.0 | 0.0 | 0.0 |
| 497.5 | A | 0.0 | 0.0 | 0.0 | 0.0 | 0.0 | 0.0 |
| 506.4 | A | 0.0 | 0.0 | 0.0 | 0.0 | 0.0 | 0.0 |
| 506.4 | A | 0.0 | 0.0 | 0.0 | 0.0 | 0.0 | 0.0 |
| 507.2 | A | 0.0 | 0.0 | 0.0 | 48.0 | 0.0 | 0.0 |
| 508.2 | A | 0.0 | 0.0 | 0.0 | 0.0 | 0.0 | 0.0 |
| 508.3 | A | 0.0 | 0.0 | 0.0 | 0.0 | 0.0 | 0.0 |
| 580.4 | A | 0.0 | 0.0 | 0.0 | 0.0 | 0.0 | 0.0 |
| 583.3 | A | 0.0 | 0.0 | 0.0 | 0.0 | 0.0 | 0.0 |
| 583.4 | A | 0.0 | 0.0 | 0.0 | 0.0 | 0.0 | 0.0 |
| 583.5 | A | 0.0 | 0.0 | 0.0 | 0.0 | 0.0 | 0.0 |
| 583.6 | A | 0.0 | 0.0 | 0.0 | 0.0 | 0.0 | 0.0 |
| 627.7 | A | 0.0 | 0.0 | 0.0 | 0.0 | 0.0 | 0.0 |
| 627.8 | A | 0.0 | 0.0 | 0.0 | 0.0 | 0.0 | 0.0 |
| 667.0 | A | 0.0 | 0.0 | 0.0 | 0.0 | 0.1 | 0.0 |
| 667.1 | A | 0.0 | 0.0 | 0.0 | 0.0 | 0.1 | 0.0 |
| 667.3 | A | 0.0 | 0.0 | 0.0 | 0.0 | 0.0 | 0.0 |
| 667.4 | A | 0.0 | 0.0 | 0.0 | 0.0 | 0.0 | 0.0 |
| 668.4 | A | 0.0 | 0.0 | 0.0 | 0.0 | 0.0 | 0.0 |
| 668.5 | A | 0.0 | 0.0 | 0.0 | 0.0 | 0.0 | 0.0 |
| 672.5 | A | 0.0 | 0.0 | 0.0 | 0.0 | 0.0 | 0.0 |
| 672.7 | A | 0.0 | 0.0 | 0.0 | 0.0 | 0.0 | 0.0 |
| 674.6 | A | 0.0 | 0.0 | 0.0 | 0.0 | 0.0 | 0.0 |
| 674.6 | A | 0.0 | 0.0 | 0.0 | 0.0 | 0.0 | 0.0 |
| 675.7 | A | 0.0 | 0.0 | 0.0 | 0.0 | 24.0 | 0.0 |
| 712.8 | A | 0.0 | 0.0 | 0.0 | 0.0 | 0.0 | 0.0 |
| 718.0 | A | 0.1 | 100.0 | 18.9 | 0.0 | 0.0 | 0.0 |
| 736.7 | A | 0.0 | 0.0 | 0.0 | 0.0 | 0.0 | 0.0 |
| 736.8 | A | 0.0 | 0.0 | 0.0 | 0.0 | 0.0 | 0.0 |
| 761.2 | A | 0.0 | 0.0 | 0.0 | 0.0 | 0.0 | 0.0 |
| 761.2 | A | 0.0 | 0.0 | 0.0 | 0.0 | 0.0 | 0.0 |
| 800.5 | A | 0.0 | 0.0 | 0.0 | 0.0 | 0.0 | 0.0 |
| 800.5 | A | 0.0 | 0.0 | 0.0 | 0.0 | 0.0 | 0.0 |
| 800.9 | A | 0.0 | 0.0 | 0.0 | 0.0 | 0.0 | 0.0 |
| 800.9 | A | 0.0 | 0.0 | 0.0 | 0.0 | 0.0 | 0.0 |
| 830.6 | A | 0.0 | 0.0 | 0.0 | 0.0 | 0.0 | 0.0 |
| 830.7 | A | 0.0 | 0.0 | 0.0 | 0.0 | 0.0 | 0.0 |
| 1604.5 | A | 0.1 | 1.5 | 0.7 | 0.3 | 0.0 | 0.0 |
| 1605.1 | A | 0.7 | 5.8 | 2.5 | 0.3 | 0.0 | 0.0 |
| 1605.2 | A | 0.0 | 0.2 | 0.1 | 0.2 | 0.1 | 0.2 |
| 1605.7 | A | 0.7 | 3.7 | 1.5 | 0.7 | 0.1 | 0.1 |
| 1606.3 | A | 0.3 | 2.7 | 0.2 | 0.1 | 0.0 | 0.0 |
| 1608.3 | A | 0.6 | 0.1 | 0.4 | 0.0 | 0.3 | 0.0 |

The polar modes' values are for transverse waves, and a geometry that makes a longitudinal or an oblique wave would shift them.

The Raman tensors are static ones, which hold for a laser well below the crystal's electronic transitions. On its k-mesh, r²SCAN+rVV10 gives 2.24 eV for both the gap and the smallest direct gap. The HSE06 run for the field gives a gap of 3.72 eV on its own mesh. The laser's 2.33 eV lies within the range of these gaps, so the light may be absorbed, and the scattering may be resonant or nearly so.

These gaps are only a guide to where absorption starts, since semilocal functionals tend to make gaps too small, a k-mesh can miss the band edges, and excitons are left out. The modes' frequencies and symmetries don't depend on the laser, but the strengths are those of scattering far from resonance, and a spectrum measured with this laser may have different ones.

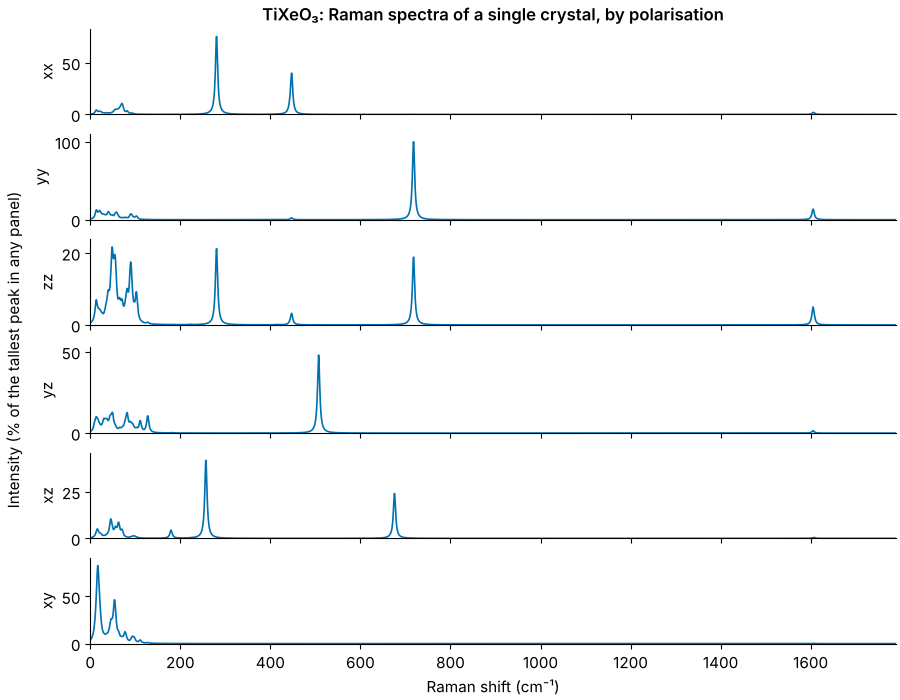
The Raman spectra of a single crystal of polymorph S7 of TiXeO3 at 532 nm and 300 K, with resonance left out. Each panel's two letters are the Cartesian axes along which the incoming and the scattered light are polarised, and each has its own scale. Lines are drawn 6 cm⁻¹ wide.
